# Thermoelectric transport: K3AgSe2O6, polymorph F1

The bands are VASP's, in r²SCAN, with a Hubbard U where the polymorph has one.

The nominal charges in K3AgSe2O6 are K +1, Ag +1, Se +4 and O -2.

## Thermoelectric transport in K3AgSe2O6 (F1)

The values are those of state F1-1, which stands for the polymorph. The bands, and any rates of scattering, are those of the calculation of the carriers.

### From the bands alone

The Seebeck coefficient S is the mean entropy that a carrier takes with it, over its charge. It depends on how the time between collisions changes with energy, and not on its size, so with few carriers, all of one kind, the bands nearly settle it. Rigid bands are filled to each doping. Two simple models show how much it hangs on the scattering: one time for all carriers, and a rate in proportion to the density of states, as sound waves give. σ/τ is the conductivity for each second of that one time. A mean S is tr(σS)/tr σ, in which each direction counts by its conductivity, so off-diagonal terms can put it outside the three entries shown. The second model's rate can turn the sign of S, which is that model's doing and no prediction. Where heat excites about as many carriers as the doping gives, electrons and holes cancel in S, which then hangs on the gap and on the ratio of their times.

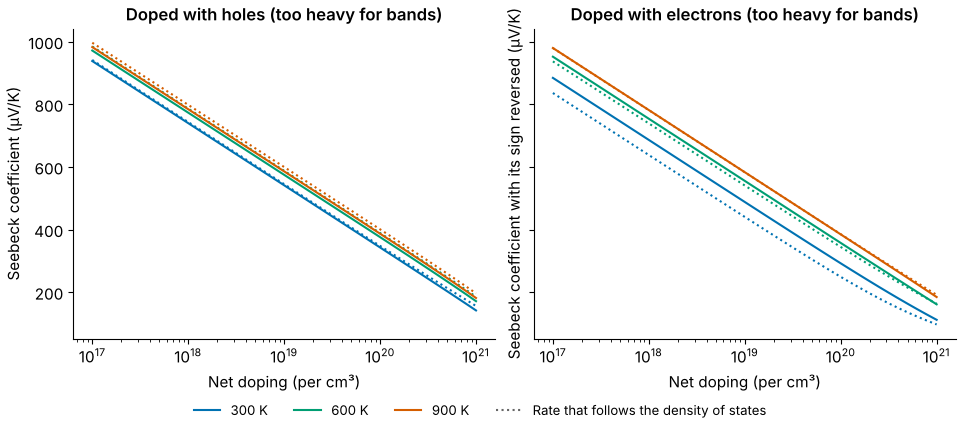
The Seebeck coefficient of K3AgSe2O6 (F1) from its bands alone, for grains side by side. Solid lines give every carrier the same time between collisions, and dotted ones a rate of scattering in proportion to the density of states. Where the carriers are too heavy for bands, the values are only formal.

With holes, which are too heavy for band transport, so that these are formal values, BoltzTraP2's sums give the following, with S in μV/K:

| T (K) | Net doping per cm³ | Fermi level into the band (eV) | S xx | S yy | S zz | Mean S | Mean S in the second model | σ/τ (S/(m s)) |
| --- | --- | --- | --- | --- | --- | --- | --- | --- |
| 300 | 10¹⁷ | −0.230 | +946 | +893 | +919 | +938 | +942 | 5.63×10¹⁴ |
| 300 | 3×10¹⁷ | −0.201 | +852 | +798 | +825 | +844 | +847 | 1.69×10¹⁵ |
| 300 | 10¹⁸ | −0.170 | +748 | +694 | +721 | +740 | +743 | 5.63×10¹⁵ |
| 300 | 3×10¹⁸ | −0.142 | +653 | +600 | +626 | +645 | +649 | 1.69×10¹⁶ |
| 300 | 10¹⁹ | −0.111 | +549 | +496 | +523 | +541 | +545 | 5.62×10¹⁶ |
| 300 | 3×10¹⁹ | −0.082 | +455 | +401 | +428 | +447 | +451 | 1.69×10¹⁷ |
| 300 | 10²⁰ | −0.050 | +351 | +297 | +324 | +343 | +348 | 5.60×10¹⁷ |
| 300 | 3×10²⁰ | −0.018 | +255 | +202 | +228 | +248 | +255 | 1.66×10¹⁸ |
| 300 | 10²¹ | +0.025 | +147 | +91 | +125 | +142 | +156 | 5.33×10¹⁸ |
| 600 | 10¹⁷ | −0.498 | +975 | +924 | +983 | +972 | +985 | 4.79×10¹⁴ |
| 600 | 3×10¹⁷ | −0.441 | +880 | +830 | +889 | +877 | +890 | 1.44×10¹⁵ |
| 600 | 10¹⁸ | −0.379 | +777 | +726 | +785 | +773 | +786 | 4.79×10¹⁵ |
| 600 | 3×10¹⁸ | −0.322 | +682 | +631 | +690 | +679 | +692 | 1.44×10¹⁶ |
| 600 | 10¹⁹ | −0.260 | +578 | +527 | +586 | +575 | +588 | 4.79×10¹⁶ |
| 600 | 3×10¹⁹ | −0.202 | +483 | +432 | +492 | +480 | +493 | 1.44×10¹⁷ |
| 600 | 10²⁰ | −0.139 | +379 | +328 | +388 | +376 | +389 | 4.77×10¹⁷ |
| 600 | 3×10²⁰ | −0.079 | +283 | +231 | +294 | +280 | +293 | 1.41×10¹⁸ |
| 600 | 10²¹ | −0.004 | +173 | +119 | +193 | +171 | +186 | 4.51×10¹⁸ |
| 900 | 10¹⁷ | −0.776 | +984 | +939 | +1006 | +983 | +997 | 4.05×10¹⁴ |
| 900 | 3×10¹⁷ | −0.691 | +889 | +845 | +912 | +888 | +902 | 1.22×10¹⁵ |
| 900 | 10¹⁸ | −0.598 | +786 | +743 | +808 | +784 | +798 | 4.05×10¹⁵ |
| 900 | 3×10¹⁸ | −0.512 | +691 | +648 | +713 | +690 | +704 | 1.22×10¹⁶ |
| 900 | 10¹⁹ | −0.419 | +587 | +544 | +610 | +586 | +600 | 4.05×10¹⁶ |
| 900 | 3×10¹⁹ | −0.333 | +492 | +450 | +515 | +491 | +505 | 1.21×10¹⁷ |
| 900 | 10²⁰ | −0.239 | +388 | +345 | +411 | +387 | +401 | 4.03×10¹⁷ |
| 900 | 3×10²⁰ | −0.150 | +292 | +249 | +316 | +291 | +305 | 1.19×10¹⁸ |
| 900 | 10²¹ | −0.043 | +182 | +138 | +210 | +182 | +196 | 3.77×10¹⁸ |

With four different tenths of the k-points left out of the fit, the mean S at 300 K and 10¹⁹ holes per cm³ is +541.9, +542.1, +541.5 and +541.8.

With electrons, which are too heavy for band transport, so that these are formal values, BoltzTraP2's sums give the following, with S in μV/K:

| T (K) | Net doping per cm³ | Fermi level into the band (eV) | S xx | S yy | S zz | Mean S | Mean S in the second model | σ/τ (S/(m s)) |
| --- | --- | --- | --- | --- | --- | --- | --- | --- |
| 300 | 10¹⁷ | −0.202 | −904 | −871 | −845 | −884 | −836 | 7.89×10¹⁴ |
| 300 | 3×10¹⁷ | −0.173 | −810 | −776 | −750 | −790 | −742 | 2.37×10¹⁵ |
| 300 | 10¹⁸ | −0.142 | −706 | −672 | −646 | −686 | −638 | 7.89×10¹⁵ |
| 300 | 3×10¹⁸ | −0.114 | −611 | −578 | −552 | −592 | −544 | 2.37×10¹⁶ |
| 300 | 10¹⁹ | −0.082 | −508 | −474 | −448 | −488 | −440 | 7.89×10¹⁶ |
| 300 | 3×10¹⁹ | −0.053 | −413 | −380 | −354 | −394 | −347 | 2.36×10¹⁷ |
| 300 | 10²⁰ | −0.020 | −311 | −279 | −251 | −292 | −249 | 7.84×10¹⁷ |
| 300 | 3×10²⁰ | +0.015 | −219 | −191 | −161 | −203 | −168 | 2.32×10¹⁸ |
| 300 | 10²¹ | +0.069 | −122 | −103 | −71 | −112 | −97 | 7.37×10¹⁸ |
| 600 | 10¹⁷ | −0.457 | −967 | −934 | −905 | −952 | −937 | 7.16×10¹⁴ |
| 600 | 3×10¹⁷ | −0.400 | −872 | −840 | −810 | −858 | −843 | 2.15×10¹⁵ |
| 600 | 10¹⁸ | −0.338 | −768 | −736 | −707 | −754 | −739 | 7.16×10¹⁵ |
| 600 | 3×10¹⁸ | −0.281 | −674 | −641 | −612 | −659 | −644 | 2.15×10¹⁶ |
| 600 | 10¹⁹ | −0.219 | −570 | −538 | −509 | −556 | −541 | 7.16×10¹⁶ |
| 600 | 3×10¹⁹ | −0.161 | −475 | −443 | −414 | −461 | −447 | 2.15×10¹⁷ |
| 600 | 10²⁰ | −0.097 | −372 | −339 | −310 | −357 | −345 | 7.13×10¹⁷ |
| 600 | 3×10²⁰ | −0.035 | −277 | −245 | −216 | −263 | −254 | 2.12×10¹⁸ |
| 600 | 10²¹ | +0.047 | −173 | −141 | −114 | −161 | −163 | 6.79×10¹⁸ |
| 900 | 10¹⁷ | −0.727 | −990 | −960 | −943 | −980 | −980 | 6.56×10¹⁴ |
| 900 | 3×10¹⁷ | −0.642 | −895 | −865 | −849 | −885 | −885 | 1.97×10¹⁵ |
| 900 | 10¹⁸ | −0.549 | −791 | −761 | −746 | −782 | −781 | 6.56×10¹⁵ |
| 900 | 3×10¹⁸ | −0.463 | −697 | −667 | −651 | −687 | −687 | 1.97×10¹⁶ |
| 900 | 10¹⁹ | −0.370 | −593 | −563 | −547 | −583 | −583 | 6.55×10¹⁶ |
| 900 | 3×10¹⁹ | −0.284 | −498 | −468 | −453 | −488 | −489 | 1.96×10¹⁷ |
| 900 | 10²⁰ | −0.189 | −394 | −364 | −349 | −385 | −385 | 6.53×10¹⁷ |
| 900 | 3×10²⁰ | −0.099 | −299 | −269 | −255 | −290 | −292 | 1.94×10¹⁸ |
| 900 | 10²¹ | +0.013 | −192 | −163 | −155 | −185 | −191 | 6.24×10¹⁸ |

With four different tenths of the k-points left out of the fit, the mean S at 300 K and 10¹⁹ electrons per cm³ is −488.2, −488.0, −487.8 and −488.2.

### Limits

The error bar on a Seebeck coefficient from the bands alone is its largest change when a tenth of the k-points is left out of the fit. That covers the sampling alone, and not the functional or the model. Two of the holes' bands meet within 0.1 eV of the edge. The series rounds such a crossing, which can move the mass by more than its error bar. Spin–orbit coupling is left out of F1-1, though heavy elements make up much of a band edge in the run that relaxed the cell, so that side's mass is uncertain. No power factor is given for holes. The holes' conductivity mass is over 3 electron masses, so they would go only about an atomic spacing between collisions, and band transport doesn't describe them. No power factor is given for electrons. The electrons' conductivity mass is over 3 electron masses, so they would go only about an atomic spacing between collisions, and band transport doesn't describe them. The holes are so heavy that they may hop, and the Seebeck coefficient of a band then doesn't apply. The electrons are so heavy that they may hop, and the Seebeck coefficient of a band then doesn't apply. The bands are taken as rigid, and as they are at 0 K. Whether the crystal can be doped so far, or survives these temperatures, isn't decided here.
